# Infrared spectrum and reflectivity: Lu3B8Sb5O24, polymorph S11

The nominal charges in Lu3B8Sb5O24 are Lu +3, B +3, Sb +3 and O -2.

## The lines

A vibration absorbs infrared light if it moves charge. Its dipole p is the sum over the atoms of the Born charge times the mass-weighted eigenvector over the root of the mass. The modes are from r²SCAN+rVV10 and the Born charges from r²SCAN, both in our DFT code. A line's strength, averaged over directions, is 974.88 |p|² in km/mol of cells, with p in e/√amu. For the strongest, at 1316 cm⁻¹ (A), that is 974.88 × 4.03063 = 3929.4 km/mol, and the cell holds one formula unit.

| cm⁻¹ | µm | Symmetry | Strength (km/mol per formula unit) | Share of all (%) | Share along x, y, z (%) | Kinetic energy and motion |
| --- | --- | --- | --- | --- | --- | --- |
| 47.5 | 210.7 | A | 6.67 | 0.0 | 55 41 4 | Lu 40%, Sb 29%, O 28% |
| 63.4 | 157.6 | A | 66.1 | 0.2 | 0 53 47 | Lu 39%, Sb 36%, O 22% |
| 68.5 | 146.0 | A | 5.43 | 0.0 | 54 22 24 | Sb 59%, O 22%, Lu 17% |
| 75.7 | 132.1 | A | 57.5 | 0.1 | 92 3 4 | Lu 42%, Sb 42% |
| 81.0 | 123.5 | A | 1.01 | 0.0 | 87 2 11 | Sb 53%, Lu 27%, O 17% |
| 85.3 | 117.3 | A | 8.24 | 0.0 | 49 0 51 | Sb 58%, Lu 27% |
| 88.8 | 112.7 | A | 10.7 | 0.0 | 50 6 44 | Lu 49%, Sb 26%, O 21% |
| 95.9 | 104.3 | A | 3.62 | 0.0 | 3 97 0 | Sb 47%, Lu 28%, O 21% |
| 102.0 | 98.0 | A | 4.86 | 0.0 | 71 25 4 | Sb 42%, Lu 28%, O 26% |
| 106.6 | 93.8 | A | 14.0 | 0.0 | 49 51 0 | Sb 45%, Lu 27%, O 25% |
| 109.0 | 91.8 | A | 32.2 | 0.1 | 5 92 4 | Sb 44%, O 28%, Lu 26% |
| 112.8 | 88.6 | A | 45.4 | 0.1 | 31 34 35 | Sb 43%, Lu 31%, O 23% |
| 116.7 | 85.7 | A | 57.7 | 0.1 | 15 47 38 | Sb 44%, Lu 28%, O 25% |
| 119.6 | 83.6 | A | 45.6 | 0.1 | 3 94 3 | Sb 53%, Lu 24%, O 20% |
| 126.8 | 78.9 | A | 27.5 | 0.1 | 1 10 89 | Lu 55%, Sb 24%, O 19% |
| 129.9 | 77.0 | A | 86.4 | 0.2 | 1 35 64 | Sb 42%, O 41% |
| 131.3 | 76.2 | A | 50.0 | 0.1 | 41 54 5 | Sb 41%, O 28%, Lu 28% |
| 136.1 | 73.5 | A | 12.7 | 0.0 | 90 0 9 | Sb 46%, O 32%, Lu 18% |
| 145.4 | 68.8 | A | 33.1 | 0.1 | 22 56 22 | O 39%, Sb 36%, Lu 21% |
| 151.4 | 66.0 | A | 116 | 0.3 | 9 12 80 | O 59%, Sb 30% |
| 155.2 | 64.4 | A | 133 | 0.3 | 19 15 67 | Sb 44%, O 34%, Lu 20% |
| 160.9 | 62.2 | A | 243 | 0.6 | 15 83 2 | O 64%, Sb 20% |
| 164.9 | 60.6 | A | 244 | 0.6 | 70 0 30 | O 45%, Sb 35% |
| 165.6 | 60.4 | A | 169 | 0.4 | 7 52 41 | O 65% |
| 170.5 | 58.6 | A | 172 | 0.4 | 19 63 18 | O 56%, Sb 32% |
| 176.2 | 56.8 | A | 186 | 0.5 | 57 1 42 | O 59%, Sb 24% |
| 179.7 | 55.6 | A | 240 | 0.6 | 61 30 9 | O 48%, Sb 35% |
| 182.8 | 54.7 | A | 14.8 | 0.0 | 62 0 38 | O 80% |
| 186.8 | 53.5 | A | 225 | 0.6 | 78 10 12 | O 57%, Sb 23% |
| 190.1 | 52.6 | A | 459 | 1.2 | 89 11 0 | O 65%, Sb 20% |
| 194.5 | 51.4 | A | 92.1 | 0.2 | 0 97 3 | O 75% |
| 198.8 | 50.3 | A | 362 | 0.9 | 63 16 21 | O 77% |
| 204.8 | 48.8 | A | 203 | 0.5 | 13 11 76 | O 82% |
| 206.5 | 48.4 | A | 43.5 | 0.1 | 73 5 21 | O 77% |
| 211.1 | 47.4 | A | 89.6 | 0.2 | 52 31 16 | O 81% |
| 213.2 | 46.9 | A | 24.7 | 0.1 | 27 37 36 | O 82% |
| 216.6 | 46.2 | A | 179 | 0.5 | 70 13 18 | O 75% |
| 225.6 | 44.3 | A | 84.2 | 0.2 | 7 74 19 | O 72% |
| 231.3 | 43.2 | A | 48.1 | 0.1 | 56 35 9 | O 80% |
| 232.6 | 43.0 | A | 375 | 1.0 | 2 53 45 | O 84% |
| 239.0 | 41.8 | A | 116 | 0.3 | 66 33 1 | O 81% |
| 243.2 | 41.1 | A | 92.9 | 0.2 | 54 7 39 | O 85% |
| 247.7 | 40.4 | A | 48.5 | 0.1 | 1 90 9 | O 83% |
| 253.3 | 39.5 | A | 1220 | 3.1 | 58 8 34 | O 76% |
| 257.0 | 38.9 | A | 176 | 0.5 | 34 3 63 | O 82% |
| 259.4 | 38.6 | A | 227 | 0.6 | 12 88 0 | O 81% |
| 268.7 | 37.2 | A | 32.7 | 0.1 | 25 64 11 | O 86% |
| 273.0 | 36.6 | A | 232 | 0.6 | 32 44 24 | O 84%; turns BO₃ groups |
| 279.0 | 35.8 | A | 16.2 | 0.0 | 5 12 83 | O 84%; turns BO₃ groups |
| 284.1 | 35.2 | A | 123 | 0.3 | 6 22 73 | O 84%; turns BO₃ groups |
| 289.6 | 34.5 | A | 225 | 0.6 | 45 19 36 | O 85% |
| 302.3 | 33.1 | A | 438 | 1.1 | 1 53 46 | O 82% |
| 305.6 | 32.7 | A | 36.7 | 0.1 | 10 2 88 | O 85%; turns BO₃ groups |
| 315.6 | 31.7 | A | 98.9 | 0.3 | 0 42 58 | O 90%; turns BO₃ groups |
| 335.6 | 29.8 | A | 532 | 1.4 | 5 16 78 | O 81% |
| 335.9 | 29.8 | A | 260 | 0.7 | 5 94 1 | O 86%; turns BO₃ groups |
| 338.3 | 29.6 | A | 44.3 | 0.1 | 0 66 34 | O 83% |
| 344.0 | 29.1 | A | 146 | 0.4 | 81 12 7 | O 81% |
| 360.1 | 27.8 | A | 49.8 | 0.1 | 80 2 19 | O 85%; turns BO₃ groups |
| 362.8 | 27.6 | A | 166 | 0.4 | 7 34 59 | O 82% |
| 369.2 | 27.1 | A | 360 | 0.9 | 74 1 25 | O 80% |
| 390.4 | 25.6 | A | 661 | 1.7 | 4 79 18 | O 85% |
| 401.8 | 24.9 | A | 133 | 0.3 | 43 27 30 | O 78% |
| 406.0 | 24.6 | A | 380 | 1.0 | 24 25 50 | O 83% |
| 431.0 | 23.2 | A | 113 | 0.3 | 0 3 97 | O 80%; stretches Sb–O |
| 445.4 | 22.4 | A | 271 | 0.7 | 2 26 73 | O 81%; stretches Sb–O |
| 451.1 | 22.2 | A | 41.4 | 0.1 | 9 25 67 | O 77%, B 16% |
| 466.0 | 21.5 | A | 233 | 0.6 | 56 2 42 | O 76%, B 16% |
| 497.4 | 20.1 | A | 561 | 1.4 | 60 33 7 | O 79%; stretches Sb–O |
| 546.7 | 18.3 | A | 44.0 | 0.1 | 33 55 12 | O 91%; bends BO₃ groups |
| 561.4 | 17.8 | A | 5.92 | 0.0 | 5 58 37 | O 90%; bends BO₃ groups |
| 563.7 | 17.7 | A | 29.1 | 0.1 | 21 40 39 | O 92%; bends BO₃ groups |
| 568.2 | 17.6 | A | 27.7 | 0.1 | 30 12 58 | O 91%; bends BO₃ groups |
| 580.7 | 17.2 | A | 29.8 | 0.1 | 48 51 2 | O 91%; bends BO₃ groups |
| 585.5 | 17.1 | A | 134 | 0.3 | 1 89 10 | O 90%; bends BO₃ groups |
| 586.4 | 17.1 | A | 11.5 | 0.0 | 42 2 57 | O 89%; bends BO₃ groups |
| 594.5 | 16.8 | A | 98.6 | 0.3 | 1 16 82 | O 89%; bends BO₃ groups |
| 648.8 | 15.4 | A | 259 | 0.7 | 6 24 70 | O 90%; bends BO₃ groups |
| 656.2 | 15.2 | A | 389 | 1.0 | 69 2 28 | O 80%, B 19%; bends BO₃ groups |
| 660.0 | 15.2 | A | 95.1 | 0.2 | 8 87 5 | O 64%, B 36%; bends BO₃ groups |
| 662.3 | 15.1 | A | 106 | 0.3 | 54 40 6 | O 83%, B 16%; bends BO₃ groups |
| 669.6 | 14.9 | A | 350 | 0.9 | 80 17 3 | O 71%, B 28%; bends BO₃ groups |
| 670.2 | 14.9 | A | 144 | 0.4 | 9 90 1 | O 74%, B 25%; bends BO₃ groups |
| 679.6 | 14.7 | A | 161 | 0.4 | 33 1 66 | B 59%, O 40%; bends BO₃ groups |
| 687.9 | 14.5 | A | 226 | 0.6 | 84 0 16 | O 76%, B 22%; bends BO₃ groups |
| 695.2 | 14.4 | A | 305 | 0.8 | 30 43 27 | B 70%, O 29%; bends BO₃ groups |
| 702.7 | 14.2 | A | 211 | 0.5 | 32 67 1 | B 66%, O 34%; bends BO₃ groups |
| 706.1 | 14.2 | A | 114 | 0.3 | 71 29 1 | B 51%, O 48%; bends BO₃ groups |
| 711.7 | 14.0 | A | 72.6 | 0.2 | 27 68 5 | O 53%, B 46%; bends BO₃ groups |
| 714.5 | 14.0 | A | 22.5 | 0.1 | 94 3 3 | O 53%, B 46%; bends BO₃ groups |
| 723.6 | 13.8 | A | 287 | 0.7 | 70 22 8 | O 56%, B 44%; bends BO₃ groups |
| 725.3 | 13.8 | A | 204 | 0.5 | 93 5 2 | B 55%, O 45%; bends BO₃ groups |
| 732.6 | 13.7 | A | 228 | 0.6 | 1 67 32 | B 64%, O 35%; bends BO₃ groups |
| 925.4 | 10.8 | A | 87.6 | 0.2 | 91 1 8 | O 97%; stretches B–O symmetrically |
| 930.2 | 10.8 | A | 10.5 | 0.0 | 22 74 4 | O 98%; stretches B–O symmetrically |
| 933.7 | 10.7 | A | 16.2 | 0.0 | 95 2 4 | O 98%; stretches B–O symmetrically |
| 936.9 | 10.7 | A | 99.1 | 0.3 | 9 30 61 | O 97%; stretches B–O symmetrically |
| 937.9 | 10.7 | A | 23.6 | 0.1 | 45 18 36 | O 98%; stretches B–O symmetrically |
| 943.2 | 10.6 | A | 54.9 | 0.1 | 45 41 14 | O 98%; stretches B–O symmetrically |
| 956.4 | 10.5 | A | 53.7 | 0.1 | 4 20 76 | O 98%; stretches B–O symmetrically |
| 973.4 | 10.3 | A | 131 | 0.3 | 59 2 39 | O 98%; stretches B–O symmetrically |
| 1125.2 | 8.9 | A | 2979 | 7.6 | 1 28 71 | B 75%, O 25%; stretches B–O out of phase |
| 1154.4 | 8.7 | A | 1890 | 4.8 | 12 3 84 | B 75%, O 25%; stretches B–O out of phase |
| 1162.4 | 8.6 | A | 2903 | 7.4 | 12 0 88 | B 73%, O 27%; stretches B–O out of phase |
| 1174.3 | 8.5 | A | 1730 | 4.4 | 33 67 0 | B 72%, O 28%; stretches B–O out of phase |
| 1191.6 | 8.4 | A | 2754 | 7.0 | 3 81 16 | B 72%, O 28%; stretches B–O out of phase |
| 1201.8 | 8.3 | A | 388 | 1.0 | 28 33 39 | B 73%, O 27%; stretches B–O out of phase |
| 1223.2 | 8.2 | A | 32.0 | 0.1 | 70 24 5 | B 73%, O 27%; stretches B–O out of phase |
| 1243.3 | 8.0 | A | 873 | 2.2 | 23 66 11 | B 72%, O 28%; stretches B–O out of phase |
| 1316.0 | 7.6 | A | 3929 | 10.0 | 65 12 23 | B 73%, O 27%; stretches B–O out of phase |
| 1323.8 | 7.6 | A | 1273 | 3.2 | 3 30 67 | B 73%, O 27%; stretches B–O out of phase |
| 1333.9 | 7.5 | A | 1323 | 3.4 | 0 41 59 | B 73%, O 27%; stretches B–O out of phase |
| 1354.1 | 7.4 | A | 1132 | 2.9 | 81 0 18 | B 73%, O 27%; stretches B–O out of phase |
| 1366.2 | 7.3 | A | 1980 | 5.1 | 26 64 10 | B 73%, O 27%; stretches B–O out of phase |
| 1379.1 | 7.3 | A | 65.7 | 0.2 | 35 52 12 | B 73%, O 27%; stretches B–O out of phase |
| 1394.3 | 7.2 | A | 75.6 | 0.2 | 3 89 7 | B 72%, O 28%; stretches B–O out of phase |
| 1429.3 | 7.0 | A | 501 | 1.3 | 1 32 66 | B 72%, O 28%; stretches B–O out of phase |

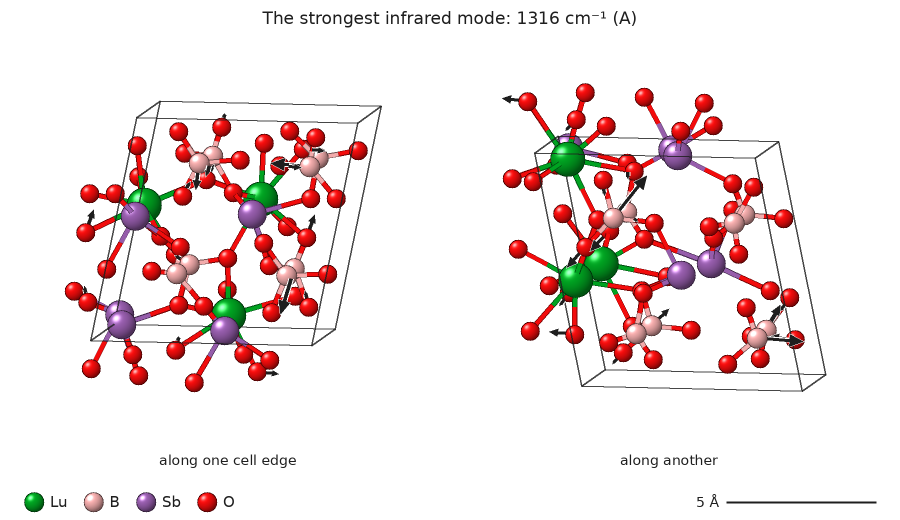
The strongest infrared mode of polymorph S11 of Lu3B8Sb5O24, at 1316 cm⁻¹ (A). Its kinetic energy and motion: B 73%, O 27%; stretches B–O out of phase. The arrows give the atoms' displacements, much enlarged and seen along two edges of the cell. Those under 15% of the largest are left out.

## The spectrum

A line's oscillator tensor is S(αβ) = 4π(e²/4πε₀) p(α) p(β)/V, with e²/4πε₀ = 14.400 eV Å and V = 475.07 Å³, times 521.47² to put it in cm⁻². With ε∞, from the permittivity's run, in the last row:

| cm⁻¹ | S xx | yy | zz | yz | xz | xy |
| --- | --- | --- | --- | --- | --- | --- |
| 47.5 | 393 | 289 | 26 | 87 | -102 | -337 |
| 63.4 | 2 | 3702 | 3322 | -3507 | 73 | -78 |
| 68.5 | 313 | 126 | 137 | -132 | 207 | -199 |
| 75.7 | 5647 | 199 | 269 | 231 | 1232 | 1059 |
| 81.0 | 93 | 2 | 12 | -5 | 33 | -15 |
| 85.3 | 429 | 1 | 446 | 18 | -437 | -18 |
| 88.8 | 567 | 70 | 501 | 188 | -533 | -200 |
| 95.9 | 13 | 372 | 0 | 4 | -1 | -70 |
| 102.0 | 368 | 129 | 19 | -50 | 84 | -218 |
| 106.6 | 737 | 754 | 1 | -31 | 31 | -745 |
| 109.0 | 154 | 3146 | 122 | -619 | -137 | 697 |
| 112.8 | 1496 | 1660 | 1668 | -1664 | 1580 | -1576 |
| 116.7 | 930 | 2876 | 2326 | -2586 | 1471 | -1636 |
| 119.6 | 123 | 4565 | 155 | -842 | 138 | -748 |
| 126.8 | 19 | 300 | 2605 | -884 | 222 | -75 |
| 129.9 | 70 | 3230 | 5877 | -4357 | -643 | 477 |
| 131.3 | 2204 | 2870 | 242 | 833 | 730 | 2515 |
| 136.1 | 1221 | 5 | 125 | -25 | 391 | -78 |
| 145.4 | 776 | 1953 | 788 | -1241 | 782 | -1231 |
| 151.4 | 1071 | 1445 | 9805 | 3764 | -3240 | -1244 |
| 155.2 | 2625 | 2062 | 9486 | 4423 | 4990 | 2327 |
| 160.9 | 3866 | 21298 | 609 | 3600 | 1534 | 9073 |
| 164.9 | 18067 | 1 | 7909 | -84 | 11954 | -127 |
| 165.6 | 1302 | 9270 | 7392 | 8278 | 3103 | 3474 |
| 170.5 | 3399 | 11485 | 3343 | -6197 | 3371 | -6248 |
| 176.2 | 11318 | 187 | 8247 | -1243 | 9661 | -1456 |
| 179.7 | 15552 | 7648 | 2282 | 4178 | 5958 | 10906 |
| 182.8 | 981 | 2 | 592 | -33 | -762 | 42 |
| 186.8 | 18714 | 2364 | 2860 | 2600 | 7315 | 6651 |
| 190.1 | 43652 | 5140 | 6 | 172 | 501 | 14978 |
| 194.5 | 2 | 9536 | 249 | -1542 | 21 | -131 |
| 198.8 | 24051 | 6280 | 8100 | -7132 | 13957 | -12289 |
| 204.8 | 2833 | 2377 | 16351 | -6235 | -6806 | 2595 |
| 206.5 | 3398 | 234 | 992 | -482 | -1836 | 892 |
| 211.1 | 4987 | 2998 | 1536 | 2146 | 2767 | 3867 |
| 213.2 | 715 | 971 | 940 | -955 | 820 | -833 |
| 216.6 | 13206 | 2398 | 3370 | -2843 | 6672 | -5627 |
| 225.6 | 634 | 6615 | 1698 | -3351 | 1038 | -2048 |
| 231.3 | 2865 | 1775 | 470 | 913 | -1160 | -2255 |
| 232.6 | 872 | 21102 | 17837 | -19401 | -3944 | 4290 |
| 239.0 | 8196 | 4044 | 109 | 663 | 944 | 5757 |
| 243.2 | 5358 | 691 | 3816 | -1624 | -4522 | 1924 |
| 247.7 | 59 | 4613 | 481 | 1489 | -168 | -520 |
| 253.3 | 75009 | 10577 | 44076 | 21592 | -57499 | -28167 |
| 257.0 | 6409 | 525 | 11801 | -2490 | -8697 | 1835 |
| 259.4 | 2830 | 21257 | 65 | -1176 | 429 | -7756 |
| 268.7 | 862 | 2219 | 394 | -934 | -582 | 1383 |
| 273.0 | 7929 | 10861 | 5834 | 7960 | -6801 | -9280 |
| 279.0 | 89 | 200 | 1430 | -535 | -357 | 134 |
| 284.1 | 724 | 2806 | 9514 | -5167 | -2624 | 1425 |
| 289.6 | 10843 | 4564 | 8547 | -6246 | 9627 | -7035 |
| 302.3 | 578 | 24453 | 21515 | -22937 | -3527 | 3760 |
| 305.6 | 398 | 79 | 3426 | -521 | 1168 | -178 |
| 315.6 | 14 | 4439 | 6057 | 5185 | 286 | 245 |
| 335.6 | 2971 | 9267 | 44315 | 20265 | 11474 | 5247 |
| 335.9 | 1406 | 25936 | 334 | 2944 | 685 | 6038 |
| 338.3 | 6 | 3094 | 1602 | -2227 | 97 | -135 |
| 344.0 | 12554 | 1943 | 1066 | -1439 | 3658 | -4939 |
| 360.1 | 4213 | 91 | 984 | -299 | 2036 | -618 |
| 362.8 | 1277 | 5988 | 10379 | -7884 | 3640 | -2765 |
| 369.2 | 28252 | 431 | 9536 | -2027 | -16414 | 3490 |
| 390.4 | 2589 | 55248 | 12410 | 26185 | 5668 | 11960 |
| 401.8 | 6095 | 3823 | 4162 | 3989 | -5037 | -4827 |
| 406.0 | 9777 | 10232 | 20322 | 14420 | 14096 | 10002 |
| 431.0 | 4 | 358 | 11683 | 2046 | -221 | -39 |
| 445.4 | 492 | 7384 | 20913 | 12427 | 3208 | 1906 |
| 451.1 | 377 | 1095 | 2931 | -1791 | -1051 | 643 |
| 466.0 | 13774 | 571 | 10419 | -2440 | -11980 | 2805 |
| 497.4 | 35584 | 19789 | 4270 | -9192 | 12327 | -26536 |
| 546.7 | 1529 | 2589 | 557 | 1201 | -923 | -1989 |
| 561.4 | 29 | 364 | 236 | 293 | -83 | -103 |
| 563.7 | 658 | 1228 | 1210 | 1219 | -892 | -899 |
| 568.2 | 883 | 344 | 1712 | 767 | -1230 | -551 |
| 580.7 | 1507 | 1605 | 52 | 289 | -280 | -1555 |
| 585.5 | 126 | 12646 | 1448 | -4279 | 428 | -1264 |
| 586.4 | 509 | 20 | 696 | 118 | 595 | 101 |
| 594.5 | 138 | 1703 | 8632 | 3834 | -1093 | -485 |
| 648.8 | 1567 | 6655 | 19317 | -11339 | 5502 | -3230 |
| 656.2 | 28694 | 968 | 11711 | 3367 | -18331 | -5270 |
| 660.0 | 775 | 8813 | 515 | 2130 | -632 | -2614 |
| 662.3 | 6023 | 4500 | 703 | 1778 | -2057 | -5206 |
| 669.6 | 29891 | 6154 | 1186 | 2702 | 5955 | 13563 |
| 670.2 | 1326 | 13823 | 135 | 1368 | 424 | 4282 |
| 679.6 | 5712 | 182 | 11229 | -1428 | 8008 | -1018 |
| 687.9 | 20135 | 23 | 3809 | 298 | 8757 | 684 |
| 695.2 | 9792 | 13864 | 8747 | 11012 | 9255 | 11651 |
| 702.7 | 7175 | 15063 | 135 | 1425 | 984 | 10396 |
| 706.1 | 8622 | 3465 | 69 | -487 | -769 | 5466 |
| 711.7 | 2121 | 5210 | 386 | -1419 | 905 | -3324 |
| 714.5 | 2254 | 71 | 65 | 68 | -382 | -401 |
| 723.6 | 21410 | 6582 | 2457 | 4021 | 7252 | 11871 |
| 725.3 | 20132 | 1062 | 485 | -717 | 3124 | -4623 |
| 732.6 | 183 | 16275 | 7769 | 11245 | -1193 | -1727 |
| 925.4 | 8469 | 101 | 734 | -272 | -2493 | 926 |
| 930.2 | 243 | 823 | 49 | -200 | 109 | -447 |
| 933.7 | 1627 | 33 | 60 | 45 | 313 | 232 |
| 936.9 | 935 | 3177 | 6421 | 4516 | -2450 | -1724 |
| 937.9 | 1133 | 463 | 915 | -651 | 1019 | -724 |
| 943.2 | 2627 | 2409 | 796 | -1385 | -1446 | 2516 |
| 956.4 | 223 | 1131 | 4347 | 2218 | -985 | -503 |
| 973.4 | 8213 | 252 | 5417 | 1169 | -6670 | -1440 |
| 1125.2 | 3193 | 89629 | 223670 | -141588 | -26725 | 16917 |
| 1154.4 | 24385 | 6761 | 169667 | -33870 | 64321 | -12840 |
| 1162.4 | 36192 | 77 | 272163 | -4568 | -99247 | 1666 |
| 1174.3 | 60342 | 123052 | 451 | 7452 | -5219 | -86170 |
| 1191.6 | 8727 | 238332 | 45516 | 104153 | -19930 | -45605 |
| 1201.8 | 11636 | 13572 | 15994 | -14733 | 13642 | -12567 |
| 1223.2 | 2384 | 831 | 184 | 391 | 663 | 1408 |
| 1243.3 | 20916 | 61585 | 10294 | -25178 | -14673 | 35890 |
| 1316.0 | 269785 | 50584 | 97111 | 70088 | -161862 | -116819 |
| 1323.8 | 4682 | 40269 | 90277 | -60294 | 20558 | -13731 |
| 1333.9 | 367 | 57936 | 82266 | -69037 | -5497 | 4613 |
| 1354.1 | 97884 | 565 | 21830 | 3511 | -46226 | -7435 |
| 1366.2 | 54799 | 134828 | 20689 | -52815 | 33671 | -85956 |
| 1379.1 | 2470 | 3657 | 849 | -1762 | 1448 | -3005 |
| 1394.3 | 266 | 7177 | 593 | -2062 | 397 | -1383 |
| 1429.3 | 714 | 17250 | 35254 | -24660 | -5016 | 3509 |
| ε∞ | 3.790 | 3.787 | 3.868 | -0.037 | -0.064 | -0.124 |

Each line is a damped oscillator, which adds S/(ω₀² − ω² − iγω) to ε∞. A harmonic calculation gives no γ, so for drawing and tabulating the curves it is set to 3 cm⁻¹ plus 2% of ω₀, which is a setting and not a result. The peaks' heights rest on that, and their areas don't. With the complex index N = √ε, the reflectivity at normal incidence is |(N − 1)/(N + 1)|² and the absorption coefficient is 4πω Im N, with ω in cm⁻¹. Where a line is strong enough for its longitudinal frequency to lie well above it compared with the damping, the real part of the permittivity along its polarisation is negative over much of the range between the two, so light of that polarisation is strongly reflected there (a reststrahlen band), with a peak reflectivity that depends on the assumed damping. The permittivity has off-diagonal entries, which mix the polarisations, so these curves from its diagonal are approximate.

| cm⁻¹ | ε xx (real, imaginary) | ε yy (real, imaginary) | ε zz (real, imaginary) | Reflectivity along x, y, z (%) | Mean absorption (cm⁻¹) |
| --- | --- | --- | --- | --- | --- |
| 20 | 14.21, 0.06 | 13.02, 0.06 | 12.68, 0.05 | 33.7 32.0 31.5 | 2.01 |
| 40 | 15.22, 0.28 | 14.12, 0.28 | 13.45, 0.17 | 35.0 33.6 32.7 | 16.1 |
| 60 | 16.41, 0.59 | 19.11, 4.05 | 18.45, 3.61 | 36.5 40.0 39.3 | 239 |
| 80 | 8.56, 4.27 | 12.17, 0.67 | 12.13, 0.87 | 27.4 30.8 30.7 | 311 |
| 100 | 14.99, 1.30 | 16.55, 1.65 | 14.13, 0.68 | 34.9 36.8 33.6 | 193 |
| 120 | 14.95, 1.89 | 10.18, 10.45 | 14.59, 3.63 | 34.9 37.8 35.1 | 1107 |
| 140 | 18.47, 2.30 | 13.50, 2.60 | 15.16, 2.72 | 39.0 33.3 35.4 | 567 |
| 160 | 29.75, 12.02 | 21.07, 24.45 | 11.74, 9.64 | 49.7 52.6 37.6 | 3191 |
| 180 | 19.47, 26.33 | 4.39, 10.22 | 3.99, 7.65 | 53.5 37.0 31.4 | 4475 |
| 200 | -9.49, 22.93 | 1.43, 8.45 | 11.12, 10.61 | 64.7 36.3 38.4 | 6274 |
| 220 | -3.56, 7.79 | 8.24, 4.61 | 7.09, 4.15 | 50.3 27.4 25.0 | 3675 |
| 240 | 9.22, 10.44 | 2.34, 7.08 | 8.80, 6.24 | 37.4 31.3 30.6 | 4154 |
| 260 | -17.01, 14.19 | 0.09, 12.93 | -6.38, 10.57 | 75.7 46.4 58.9 | 10912 |
| 280 | -4.51, 3.22 | 1.46, 3.64 | 4.42, 5.27 | 64.0 20.0 24.7 | 5231 |
| 300 | -2.48, 1.61 | 5.95, 8.33 | 5.60, 8.47 | 60.5 32.8 33.0 | 5807 |
| 320 | 1.20, 0.82 | 3.11, 2.73 | 3.18, 3.39 | 3.2 14.9 17.6 | 2588 |
| 340 | 3.53, 3.61 | -2.46, 7.95 | -4.00, 8.86 | 18.7 46.3 52.0 | 8277 |
| 360 | 3.96, 3.81 | 2.92, 2.45 | 2.89, 4.02 | 19.8 13.5 20.1 | 3860 |
| 380 | -0.71, 2.02 | 6.91, 3.40 | 2.22, 1.98 | 29.9 23.4 10.4 | 3877 |
| 400 | 2.17, 2.82 | -2.10, 5.22 | 3.47, 4.14 | 14.8 42.8 20.6 | 6333 |
| 420 | 0.97, 0.70 | -0.34, 1.05 | 1.86, 1.73 | 2.7 26.0 8.8 | 3112 |
| 440 | 2.66, 0.48 | 2.02, 1.20 | 2.99, 3.36 | 6.1 6.3 17.4 | 2625 |
| 460 | 4.17, 1.58 | 1.82, 0.60 | 1.15, 1.95 | 13.6 3.2 11.1 | 2595 |
| 480 | 3.48, 1.18 | 3.15, 0.58 | 1.27, 0.67 | 10.5 8.2 2.3 | 1531 |
| 500 | 0.62, 4.93 | 1.68, 2.79 | 1.96, 0.81 | 28.2 15.1 4.4 | 5541 |
| 520 | 1.60, 0.56 | 2.43, 0.38 | 2.67, 0.22 | 2.4 5.0 5.9 | 893 |
| 540 | 2.70, 0.36 | 3.31, 0.41 | 3.30, 0.22 | 6.1 8.6 8.4 | 639 |
| 560 | 3.20, 0.36 | 3.67, 0.52 | 3.79, 0.43 | 8.2 10.1 10.5 | 815 |
| 580 | 3.56, 0.45 | 4.23, 1.36 | 4.08, 0.57 | 9.6 13.3 11.7 | 1423 |
| 600 | 3.99, 0.28 | 3.13, 0.61 | 3.46, 0.85 | 11.1 8.2 9.8 | 1179 |
| 620 | 4.77, 0.39 | 4.00, 0.33 | 4.27, 0.38 | 13.9 11.2 12.2 | 680 |
| 640 | 6.12, 1.09 | 4.95, 0.76 | 5.37, 1.25 | 18.5 14.8 16.5 | 1760 |
| 660 | 5.11, 4.47 | 4.82, 2.46 | 3.17, 1.98 | 23.0 17.3 12.1 | 5513 |
| 680 | 3.06, 3.45 | 3.36, 1.58 | 3.54, 1.72 | 17.8 11.3 12.2 | 4974 |
| 700 | 2.34, 3.11 | 3.45, 2.78 | 2.87, 1.05 | 16.2 15.5 8.2 | 5524 |
| 720 | 2.33, 3.54 | 2.76, 1.72 | 3.57, 0.65 | 18.2 10.2 9.9 | 4960 |
| 740 | 0.56, 1.08 | 1.85, 1.11 | 3.20, 0.53 | 8.1 5.4 8.4 | 3449 |
| 760 | 1.70, 0.35 | 2.62, 0.28 | 3.63, 0.17 | 2.1 5.7 9.7 | 838 |
| 780 | 2.27, 0.19 | 3.07, 0.15 | 3.92, 0.11 | 4.2 7.5 10.8 | 434 |
| 800 | 2.63, 0.13 | 3.35, 0.11 | 4.13, 0.09 | 5.7 8.6 11.6 | 305 |
| 820 | 2.90, 0.10 | 3.57, 0.09 | 4.32, 0.08 | 6.8 9.5 12.3 | 251 |
| 840 | 3.12, 0.09 | 3.75, 0.08 | 4.49, 0.09 | 7.7 10.2 12.9 | 230 |
| 860 | 3.31, 0.09 | 3.91, 0.08 | 4.67, 0.09 | 8.5 10.8 13.5 | 231 |
| 880 | 3.50, 0.10 | 4.07, 0.08 | 4.86, 0.11 | 9.2 11.4 14.1 | 260 |
| 900 | 3.72, 0.15 | 4.23, 0.10 | 5.07, 0.14 | 10.1 12.0 14.8 | 359 |
| 920 | 3.93, 0.50 | 4.43, 0.18 | 5.35, 0.27 | 11.1 12.7 15.7 | 879 |
| 940 | 3.54, 0.52 | 4.40, 0.40 | 5.30, 0.59 | 9.6 12.7 15.7 | 1425 |
| 960 | 3.70, 0.33 | 4.41, 0.22 | 5.34, 0.51 | 10.1 12.6 15.8 | 991 |
| 980 | 3.55, 0.38 | 4.61, 0.15 | 5.41, 0.42 | 9.5 13.3 16.0 | 917 |
| 1000 | 3.74, 0.14 | 4.83, 0.14 | 5.79, 0.28 | 10.2 14.1 17.1 | 529 |
| 1020 | 3.94, 0.11 | 5.08, 0.16 | 6.24, 0.31 | 10.9 14.9 18.4 | 536 |
| 1040 | 4.13, 0.11 | 5.37, 0.21 | 6.78, 0.40 | 11.6 15.8 19.9 | 655 |
| 1060 | 4.32, 0.13 | 5.75, 0.30 | 7.52, 0.60 | 12.3 17.0 21.8 | 896 |
| 1080 | 4.55, 0.17 | 6.29, 0.47 | 8.65, 1.04 | 13.1 18.6 24.5 | 1400 |
| 1100 | 4.86, 0.26 | 7.17, 0.99 | 10.61, 2.37 | 14.2 21.1 28.9 | 2784 |
| 1120 | 5.28, 0.51 | 7.62, 3.27 | 11.63, 8.32 | 15.6 24.5 36.0 | 8654 |
| 1140 | 5.87, 1.10 | 6.05, 2.51 | 7.60, 8.33 | 17.8 20.1 33.3 | 9937 |
| 1160 | 5.40, 2.93 | 8.08, 3.69 | 2.03, 14.65 | 19.6 25.8 46.3 | 18309 |
| 1180 | 3.21, 2.63 | 6.20, 8.10 | -2.81, 5.80 | 14.6 32.3 46.9 | 21021 |
| 1200 | 3.33, 1.37 | -0.68, 6.92 | -1.44, 3.26 | 10.6 38.4 37.8 | 19632 |
| 1220 | 3.90, 0.86 | 0.64, 2.48 | 0.10, 1.47 | 11.4 16.9 16.4 | 10336 |
| 1240 | 4.40, 1.11 | 1.82, 2.64 | 1.43, 1.15 | 13.4 14.0 5.2 | 8020 |
| 1260 | 4.71, 0.91 | 1.61, 1.42 | 2.32, 0.91 | 14.2 6.9 5.9 | 5378 |
| 1280 | 5.84, 1.30 | 2.81, 1.00 | 3.49, 1.10 | 17.9 7.8 10.4 | 4561 |
| 1300 | 7.28, 3.57 | 3.99, 1.59 | 4.89, 2.43 | 24.3 13.1 17.4 | 8537 |
| 1320 | 2.46, 7.20 | 3.59, 3.50 | 3.18, 5.94 | 31.5 18.4 26.9 | 20912 |
| 1340 | 1.64, 3.62 | 2.06, 3.07 | -0.37, 4.06 | 19.5 16.1 30.2 | 19521 |
| 1360 | 0.62, 3.99 | 2.24, 3.63 | -0.10, 2.13 | 24.6 18.7 21.6 | 19197 |
| 1380 | -0.11, 1.77 | 0.05, 2.34 | 0.36, 1.06 | 20.7 20.9 10.4 | 15374 |
| 1400 | 0.75, 0.72 | 0.69, 1.02 | 1.12, 0.66 | 3.8 6.5 2.2 | 7045 |
| 1420 | 1.36, 0.40 | 1.30, 0.73 | 1.60, 0.87 | 1.2 2.6 3.8 | 4820 |
| 1440 | 1.73, 0.26 | 1.38, 0.53 | 1.22, 0.74 | 2.1 1.8 2.6 | 3841 |
| 1460 | 2.01, 0.18 | 1.69, 0.26 | 1.51, 0.31 | 3.1 1.9 1.4 | 1770 |
| 1480 | 2.21, 0.13 | 1.95, 0.17 | 1.80, 0.19 | 3.9 2.8 2.2 | 1080 |
| 1500 | 2.37, 0.10 | 2.15, 0.12 | 2.01, 0.13 | 4.5 3.6 3.0 | 768 |
| 1520 | 2.50, 0.08 | 2.30, 0.10 | 2.17, 0.10 | 5.1 4.2 3.7 | 590 |
| 1540 | 2.60, 0.07 | 2.42, 0.08 | 2.31, 0.08 | 5.5 4.7 4.3 | 475 |
| 1560 | 2.69, 0.06 | 2.52, 0.07 | 2.42, 0.07 | 5.9 5.2 4.7 | 394 |
| 1580 | 2.76, 0.05 | 2.61, 0.06 | 2.51, 0.06 | 6.2 5.5 5.1 | 335 |
| 1600 | 2.83, 0.04 | 2.68, 0.05 | 2.59, 0.05 | 6.5 5.8 5.5 | 289 |
| 1620 | 2.88, 0.04 | 2.75, 0.04 | 2.67, 0.05 | 6.7 6.1 5.8 | 253 |
| 1640 | 2.93, 0.03 | 2.80, 0.04 | 2.73, 0.04 | 6.9 6.4 6.1 | 225 |
| 1660 | 2.98, 0.03 | 2.86, 0.03 | 2.79, 0.04 | 7.1 6.6 6.3 | 201 |
| 1680 | 3.02, 0.03 | 2.90, 0.03 | 2.84, 0.03 | 7.3 6.8 6.5 | 181 |

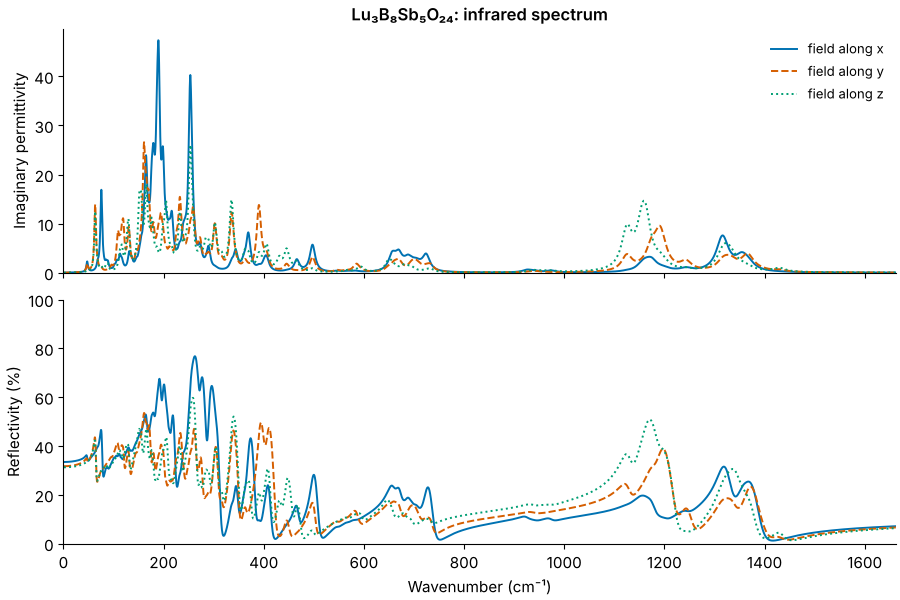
The imaginary permittivity (top) and the reflectivity at normal incidence (bottom) of polymorph S11 of Lu3B8Sb5O24, for light polarised along each Cartesian axis. Each line has an assumed width of 3 cm⁻¹ plus 2% of its frequency.

Without damping, the widest bands of negative permittivity are 369–383 cm⁻¹ along x; 1202–1219 cm⁻¹ along y; 1163–1186 cm⁻¹ along z. A weak mode's break can end a band here, so the whole band can be much wider.

## Error bars

The whole strength is 39167 ± 506 km/mol per formula unit. Worked out again, it changes by 505.9 with the Born charges raised by the program's estimate of their error. With the field's response in HSE06 instead it is 39069 km/mol per formula unit, which the error bar leaves out.

The error bars are numerical, and rounded up. They leave out the functional's own error, which is usually the larger, and all effects of temperature.

## Limits

Widths are assumed. Overtones, combinations, free carriers and the shifts that a powder's grains cause are left out.
